# Infrared spectrum and reflectivity: K3CrB2O6, polymorph S2

The nominal charges in K3CrB2O6 are K +1, Cr +3, B +3 and O -2.

## The lines

A vibration absorbs infrared light if it moves charge. Its dipole p is the sum over the atoms of the Born charge times the mass-weighted eigenvector over the root of the mass. The modes are from r²SCAN+rVV10 with a Hubbard U of 3.67 eV on Cr and the Born charges from HSE06, both in our DFT code. A line's strength, averaged over directions, is 974.88 |p|² in km/mol of cells, with p in e/√amu. For the strongest, at 1315 cm⁻¹ (A″), that is 974.88 × 5.24572 = 5113.9 km/mol, or 2557.0 for each of the cell's 2 formula units.

The log of the vibrations tells of the spins and the U.

| cm⁻¹ | µm | Symmetry | Strength (km/mol per formula unit) | Share of all (%) | Share along x, y, z (%) | Kinetic energy and motion |
| --- | --- | --- | --- | --- | --- | --- |
| 60.3 | 165.7 | A′ (⊥ b) | 15.5 | 0.2 | 0 0 100 | K 68%, O 25% |
| 69.0 | 144.9 | A″ (∥ b) | 8.19 | 0.1 | 0 100 0 | K 62%, O 27% |
| 85.2 | 117.4 | A′ (⊥ b) | 37.8 | 0.5 | 90 0 10 | K 82% |
| 97.8 | 102.3 | A″ (∥ b) | 7.38 | 0.1 | 0 100 0 | K 68%, O 21% |
| 104.6 | 95.6 | A″ (∥ b) | 0.157 | 0.0 | 0 100 0 | O 58%, K 31% |
| 105.1 | 95.1 | A′ (⊥ b) | 13.3 | 0.2 | 21 0 79 | K 61%, O 31% |
| 111.0 | 90.1 | A″ (∥ b) | 0.0740 | 0.0 | 0 100 0 | K 57%, O 33% |
| 128.8 | 77.6 | A″ (∥ b) | 0.641 | 0.0 | 0 100 0 | K 83% |
| 135.1 | 74.0 | A′ (⊥ b) | 8.73 | 0.1 | 89 0 11 | K 90% |
| 144.0 | 69.5 | A″ (∥ b) | 40.4 | 0.5 | 0 100 0 | K 74% |
| 145.2 | 68.9 | A′ (⊥ b) | 6.02 | 0.1 | 1 0 99 | K 57%, O 42% |
| 147.2 | 67.9 | A″ (∥ b) | 7.68 | 0.1 | 0 100 0 | K 84% |
| 153.7 | 65.1 | A′ (⊥ b) | 0.493 | 0.0 | 97 0 3 | K 62%, O 33% |
| 155.9 | 64.1 | A″ (∥ b) | 20.6 | 0.3 | 0 100 0 | K 71%, O 20% |
| 159.4 | 62.7 | A′ (⊥ b) | 8.56 | 0.1 | 71 0 29 | K 84% |
| 170.3 | 58.7 | A″ (∥ b) | 3.09 | 0.0 | 0 100 0 | K 76% |
| 178.4 | 56.1 | A′ (⊥ b) | 5.64 | 0.1 | 90 0 10 | K 72%, O 23% |
| 183.5 | 54.5 | A″ (∥ b) | 16.7 | 0.2 | 0 100 0 | K 58%, O 34% |
| 187.4 | 53.4 | A′ (⊥ b) | 52.8 | 0.7 | 100 0 0 | K 63%, O 32% |
| 192.3 | 52.0 | A″ (∥ b) | 0.0565 | 0.0 | 0 100 0 | K 45%, O 45% |
| 199.4 | 50.1 | A′ (⊥ b) | 115 | 1.5 | 1 0 99 | K 61%, O 21% |
| 206.9 | 48.3 | A″ (∥ b) | 3.52 | 0.0 | 0 100 0 | K 62%, O 27% |
| 207.3 | 48.3 | A′ (⊥ b) | 107 | 1.4 | 100 0 0 | K 49%, O 31%, Cr 16% |
| 213.2 | 46.9 | A′ (⊥ b) | 13.6 | 0.2 | 91 0 9 | O 60%, K 27%; shifts BO₃ groups |
| 223.9 | 44.7 | A″ (∥ b) | 0.261 | 0.0 | 0 100 0 | K 42%, O 39%, Cr 16% |
| 245.5 | 40.7 | A′ (⊥ b) | 3.24 | 0.0 | 44 0 56 | O 72% |
| 250.4 | 39.9 | A″ (∥ b) | 2.12 | 0.0 | 0 100 0 | O 86%; turns BO₃ groups |
| 255.0 | 39.2 | A′ (⊥ b) | 33.3 | 0.4 | 7 0 93 | O 76% |
| 269.5 | 37.1 | A″ (∥ b) | 12.8 | 0.2 | 0 100 0 | O 76%; shifts BO₃ groups |
| 281.6 | 35.5 | A″ (∥ b) | 33.4 | 0.4 | 0 100 0 | O 69% |
| 282.8 | 35.4 | A′ (⊥ b) | 26.7 | 0.4 | 1 0 99 | O 79% |
| 292.0 | 34.2 | A″ (∥ b) | 1.42 | 0.0 | 0 100 0 | O 83% |
| 314.9 | 31.8 | A″ (∥ b) | 0.867 | 0.0 | 0 100 0 | O 82% |
| 319.2 | 31.3 | A′ (⊥ b) | 42.5 | 0.6 | 78 0 22 | O 56%, Cr 34% |
| 323.9 | 30.9 | A′ (⊥ b) | 3.86 | 0.1 | 7 0 93 | O 90%; turns BO₃ groups |
| 342.0 | 29.2 | A″ (∥ b) | 0.610 | 0.0 | 0 100 0 | O 84%; turns BO₃ groups |
| 347.3 | 28.8 | A′ (⊥ b) | 1.11 | 0.0 | 92 0 8 | O 95%; turns BO₃ groups |
| 357.0 | 28.0 | A′ (⊥ b) | 34.2 | 0.5 | 52 0 48 | O 78% |
| 374.9 | 26.7 | A′ (⊥ b) | 156 | 2.1 | 96 0 4 | O 60%, Cr 27%; stretches Cr–O |
| 392.8 | 25.5 | A″ (∥ b) | 0.145 | 0.0 | 0 100 0 | O 61%, Cr 32%; stretches Cr–O |
| 403.7 | 24.8 | A″ (∥ b) | 13.3 | 0.2 | 0 100 0 | O 48%, Cr 45%; stretches Cr–O |
| 417.3 | 24.0 | A′ (⊥ b) | 415 | 5.5 | 0 0 100 | O 47%, Cr 44%; stretches Cr–O |
| 424.4 | 23.6 | A″ (∥ b) | 17.1 | 0.2 | 0 100 0 | O 60%, Cr 24%, B 15% |
| 433.8 | 23.1 | A′ (⊥ b) | 24.6 | 0.3 | 79 0 21 | Cr 57%, O 37%; stretches Cr–O |
| 440.5 | 22.7 | A″ (∥ b) | 952 | 12.6 | 0 100 0 | Cr 54%, O 42%; stretches Cr–O |
| 558.9 | 17.9 | A′ (⊥ b) | 53.9 | 0.7 | 91 0 9 | O 93%; bends BO₃ groups |
| 561.4 | 17.8 | A″ (∥ b) | 1.90 | 0.0 | 0 100 0 | O 94%; bends BO₃ groups |
| 563.3 | 17.8 | A′ (⊥ b) | 17.8 | 0.2 | 25 0 75 | O 94%; bends BO₃ groups |
| 565.2 | 17.7 | A″ (∥ b) | 6.60 | 0.1 | 0 100 0 | O 95%; bends BO₃ groups |
| 657.8 | 15.2 | A″ (∥ b) | 90.5 | 1.2 | 0 100 0 | O 90%; bends BO₃ groups |
| 669.7 | 14.9 | A′ (⊥ b) | 0.646 | 0.0 | 1 0 99 | O 87%; bends BO₃ groups |
| 674.0 | 14.8 | A″ (∥ b) | 5.30 | 0.1 | 0 100 0 | O 94%; bends BO₃ groups |
| 693.1 | 14.4 | A′ (⊥ b) | 36.8 | 0.5 | 17 0 83 | O 89%; bends BO₃ groups |
| 726.6 | 13.8 | A′ (⊥ b) | 144 | 1.9 | 20 0 80 | B 78%, O 21%; bends BO₃ groups |
| 740.6 | 13.5 | A′ (⊥ b) | 105 | 1.4 | 23 0 77 | B 75%, O 24%; bends BO₃ groups |
| 756.3 | 13.2 | A″ (∥ b) | 18.6 | 0.2 | 0 100 0 | B 76%, O 23%; bends BO₃ groups |
| 766.8 | 13.0 | A″ (∥ b) | 25.2 | 0.3 | 0 100 0 | B 77%, O 23%; bends BO₃ groups |
| 916.3 | 10.9 | A″ (∥ b) | 4.28 | 0.1 | 0 100 0 | O 99%; stretches B–O symmetrically |
| 919.3 | 10.9 | A′ (⊥ b) | 5.63 | 0.1 | 3 0 97 | O 99%; stretches B–O symmetrically |
| 923.3 | 10.8 | A′ (⊥ b) | 5.51 | 0.1 | 89 0 11 | O 99%; stretches B–O symmetrically |
| 923.4 | 10.8 | A″ (∥ b) | 1.12 | 0.0 | 0 100 0 | O 99%; stretches B–O symmetrically |
| 1164.2 | 8.6 | A″ (∥ b) | 99.8 | 1.3 | 0 100 0 | B 72%, O 28%; stretches B–O out of phase |
| 1168.9 | 8.6 | A′ (⊥ b) | 619 | 8.2 | 85 0 15 | B 72%, O 27%; stretches B–O out of phase |
| 1181.1 | 8.5 | A″ (∥ b) | 0.674 | 0.0 | 0 100 0 | B 71%, O 28%; stretches B–O out of phase |
| 1185.8 | 8.4 | A′ (⊥ b) | 606 | 8.0 | 69 0 31 | B 73%, O 27%; stretches B–O out of phase |
| 1310.9 | 7.6 | A′ (⊥ b) | 152 | 2.0 | 68 0 32 | B 75%, O 25%; stretches B–O out of phase |
| 1311.8 | 7.6 | A′ (⊥ b) | 728 | 9.6 | 3 0 97 | B 75%, O 25%; stretches B–O out of phase |
| 1315.0 | 7.6 | A″ (∥ b) | 2557 | 33.8 | 0 100 0 | B 76%, O 23%; stretches B–O out of phase |
| 1411.1 | 7.1 | A″ (∥ b) | 8.63 | 0.1 | 0 100 0 | B 73%, O 27%; stretches B–O out of phase |

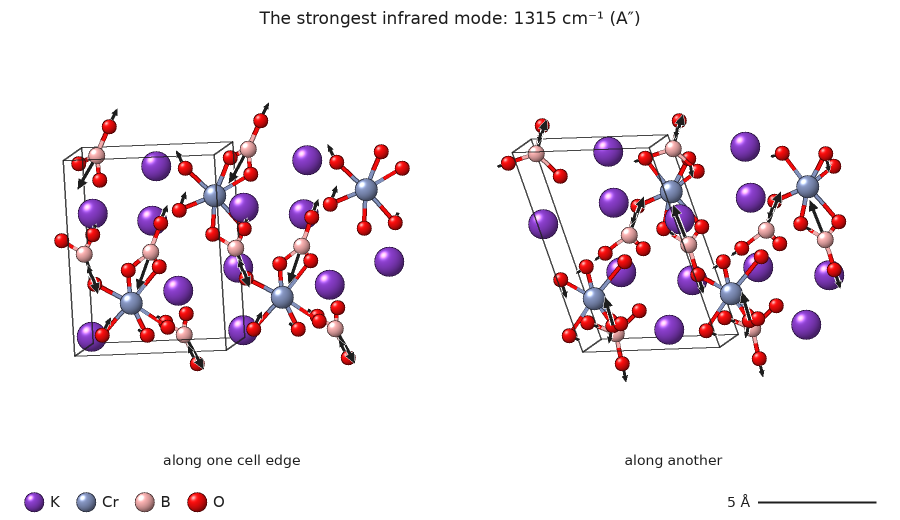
The strongest infrared mode of polymorph S2 of K3CrB2O6, at 1315 cm⁻¹ (A″). Its kinetic energy and motion: B 76%, O 23%; stretches B–O out of phase. The arrows give the atoms' displacements, much enlarged and seen along two edges of the cell. Those under 15% of the largest are left out.

## The spectrum

A line's oscillator tensor is S(αβ) = 4π(e²/4πε₀) p(α) p(β)/V, with e²/4πε₀ = 14.400 eV Å and V = 320.71 Å³, times 521.47² to put it in cm⁻². With ε∞, from the permittivity's run, in the last row:

| cm⁻¹ | S xx | yy | zz | yz | xz | xy |
| --- | --- | --- | --- | --- | --- | --- |
| 60.3 | 3 | 0 | 4870 | 0 | -129 | 0 |
| 69.0 | 0 | 2577 | 0 | 0 | 0 | 0 |
| 85.2 | 10732 | 0 | 1157 | 0 | 3523 | 0 |
| 97.8 | 0 | 2322 | 0 | 0 | 0 | 0 |
| 104.6 | 0 | 49 | 0 | 0 | 0 | 0 |
| 105.1 | 873 | 0 | 3321 | 0 | -1703 | 0 |
| 111.0 | 0 | 23 | 0 | 0 | 0 | 0 |
| 128.8 | 0 | 202 | 0 | 0 | 0 | 0 |
| 135.1 | 2459 | 0 | 289 | 0 | -843 | 0 |
| 144.0 | 0 | 12725 | 0 | 0 | 0 | 0 |
| 145.2 | 10 | 0 | 1883 | 0 | 140 | 0 |
| 147.2 | 0 | 2416 | 0 | 0 | 0 | 0 |
| 153.7 | 150 | 0 | 5 | 0 | -28 | 0 |
| 155.9 | 0 | 6499 | 0 | 0 | 0 | 0 |
| 159.4 | 1910 | 0 | 785 | 0 | -1224 | 0 |
| 170.3 | 0 | 974 | 0 | 0 | 0 | 0 |
| 178.4 | 1604 | 0 | 171 | 0 | 525 | 0 |
| 183.5 | 0 | 5262 | 0 | 0 | 0 | 0 |
| 187.4 | 16602 | 0 | 18 | 0 | 550 | 0 |
| 192.3 | 0 | 18 | 0 | 0 | 0 | 0 |
| 199.4 | 202 | 0 | 36087 | 0 | -2699 | 0 |
| 206.9 | 0 | 1108 | 0 | 0 | 0 | 0 |
| 207.3 | 33586 | 0 | 143 | 0 | -2191 | 0 |
| 213.2 | 3880 | 0 | 392 | 0 | -1234 | 0 |
| 223.9 | 0 | 82 | 0 | 0 | 0 | 0 |
| 245.5 | 447 | 0 | 573 | 0 | 506 | 0 |
| 250.4 | 0 | 669 | 0 | 0 | 0 | 0 |
| 255.0 | 768 | 0 | 9713 | 0 | 2731 | 0 |
| 269.5 | 0 | 4034 | 0 | 0 | 0 | 0 |
| 281.6 | 0 | 10525 | 0 | 0 | 0 | 0 |
| 282.8 | 91 | 0 | 8310 | 0 | -871 | 0 |
| 292.0 | 0 | 448 | 0 | 0 | 0 | 0 |
| 314.9 | 0 | 273 | 0 | 0 | 0 | 0 |
| 319.2 | 10489 | 0 | 2894 | 0 | 5509 | 0 |
| 323.9 | 86 | 0 | 1128 | 0 | 311 | 0 |
| 342.0 | 0 | 192 | 0 | 0 | 0 | 0 |
| 347.3 | 319 | 0 | 30 | 0 | 97 | 0 |
| 357.0 | 5596 | 0 | 5169 | 0 | 5378 | 0 |
| 374.9 | 47232 | 0 | 1812 | 0 | -9252 | 0 |
| 392.8 | 0 | 46 | 0 | 0 | 0 | 0 |
| 403.7 | 0 | 4182 | 0 | 0 | 0 | 0 |
| 417.3 | 246 | 0 | 130365 | 0 | 5664 | 0 |
| 424.4 | 0 | 5396 | 0 | 0 | 0 | 0 |
| 433.8 | 6136 | 0 | 1616 | 0 | -3148 | 0 |
| 440.5 | 0 | 299706 | 0 | 0 | 0 | 0 |
| 558.9 | 15487 | 0 | 1489 | 0 | -4801 | 0 |
| 561.4 | 0 | 598 | 0 | 0 | 0 | 0 |
| 563.3 | 1375 | 0 | 4213 | 0 | 2406 | 0 |
| 565.2 | 0 | 2077 | 0 | 0 | 0 | 0 |
| 657.8 | 0 | 28481 | 0 | 0 | 0 | 0 |
| 669.7 | 2 | 0 | 201 | 0 | -22 | 0 |
| 674.0 | 0 | 1668 | 0 | 0 | 0 | 0 |
| 693.1 | 1949 | 0 | 9638 | 0 | 4334 | 0 |
| 726.6 | 9180 | 0 | 36214 | 0 | -18233 | 0 |
| 740.6 | 7607 | 0 | 25320 | 0 | 13879 | 0 |
| 756.3 | 0 | 5867 | 0 | 0 | 0 | 0 |
| 766.8 | 0 | 7934 | 0 | 0 | 0 | 0 |
| 916.3 | 0 | 1346 | 0 | 0 | 0 | 0 |
| 919.3 | 52 | 0 | 1719 | 0 | -299 | 0 |
| 923.3 | 1543 | 0 | 193 | 0 | 545 | 0 |
| 923.4 | 0 | 352 | 0 | 0 | 0 | 0 |
| 1164.2 | 0 | 31425 | 0 | 0 | 0 | 0 |
| 1168.9 | 164648 | 0 | 30133 | 0 | 70437 | 0 |
| 1181.1 | 0 | 212 | 0 | 0 | 0 | 0 |
| 1185.8 | 130824 | 0 | 59993 | 0 | -88592 | 0 |
| 1310.9 | 32397 | 0 | 15340 | 0 | 22293 | 0 |
| 1311.8 | 5976 | 0 | 223023 | 0 | 36508 | 0 |
| 1315.0 | 0 | 804845 | 0 | 0 | 0 | 0 |
| 1411.1 | 0 | 2718 | 0 | 0 | 0 | 0 |
| ε∞ | 2.550 | 2.981 | 2.643 | 0.000 | 0.011 | 0.000 |

Each line is a damped oscillator, which adds S/(ω₀² − ω² − iγω) to ε∞. A harmonic calculation gives no γ, so for drawing and tabulating the curves it is set to 3 cm⁻¹ plus 2% of ω₀, which is a setting and not a result. The peaks' heights rest on that, and their areas don't. With the complex index N = √ε, the reflectivity at normal incidence is |(N − 1)/(N + 1)|² and the absorption coefficient is 4πω Im N, with ω in cm⁻¹. Where a line is strong enough for its longitudinal frequency to lie well above it compared with the damping, the real part of the permittivity along its polarisation is negative over much of the range between the two, so light of that polarisation is strongly reflected there (a reststrahlen band), with a peak reflectivity that depends on the assumed damping. The permittivity has off-diagonal entries, which mix the polarisations, so these curves from its diagonal are approximate.

| cm⁻¹ | ε xx (real, imaginary) | ε yy (real, imaginary) | ε zz (real, imaginary) | Reflectivity along x, y, z (%) | Mean absorption (cm⁻¹) |
| --- | --- | --- | --- | --- | --- |
| 15 | 6.65, 0.02 | 7.44, 0.02 | 7.08, 0.03 | 19.5 21.5 20.6 | 0.867 |
| 30 | 6.85, 0.05 | 7.61, 0.04 | 7.49, 0.10 | 20.0 21.9 21.6 | 4.45 |
| 45 | 7.29, 0.10 | 8.00, 0.10 | 8.82, 0.38 | 21.1 22.8 24.6 | 19.0 |
| 60 | 8.27, 0.27 | 9.38, 0.53 | 9.20, 18.84 | 23.4 25.8 47.8 | 643 |
| 75 | 11.82, 1.41 | 5.06, 1.10 | 4.32, 0.60 | 30.4 15.5 12.6 | 186 |
| 90 | -4.28, 5.18 | 8.10, 0.62 | 4.50, 0.85 | 55.5 23.1 13.4 | 1001 |
| 105 | 3.17, 2.08 | 6.09, 0.77 | 5.12, 6.33 | 12.5 18.1 27.9 | 855 |
| 120 | 4.76, 0.37 | 8.24, 0.44 | 4.57, 0.32 | 13.9 23.4 13.2 | 119 |
| 135 | 5.49, 3.42 | 11.86, 1.89 | 5.87, 0.71 | 20.8 30.6 17.5 | 633 |
| 150 | 6.18, 0.64 | 1.74, 5.87 | 5.11, 0.88 | 18.3 28.5 15.4 | 1133 |
| 165 | 6.63, 1.07 | 2.45, 1.48 | 6.25, 0.56 | 19.8 8.5 18.5 | 534 |
| 180 | 10.72, 3.88 | 5.62, 2.44 | 8.65, 1.02 | 30.2 19.0 24.5 | 951 |
| 195 | 4.92, 4.17 | 3.48, 0.57 | 17.10, 10.10 | 22.0 9.5 41.6 | 1799 |
| 210 | -8.28, 15.91 | 4.13, 0.62 | -2.89, 2.84 | 62.3 11.9 53.7 | 4957 |
| 225 | -2.61, 1.27 | 5.02, 0.23 | 1.59, 0.65 | 67.3 14.7 2.8 | 1853 |
| 240 | 0.32, 0.52 | 5.72, 0.23 | 3.76, 0.69 | 8.4 16.9 10.6 | 611 |
| 255 | 1.27, 0.64 | 6.26, 0.49 | 3.24, 4.98 | 2.2 18.5 23.7 | 1642 |
| 270 | 2.02, 0.22 | 6.71, 2.40 | 3.15, 0.80 | 3.1 21.4 8.6 | 857 |
| 285 | 2.71, 0.23 | 3.34, 2.93 | 1.76, 2.90 | 6.0 15.9 15.6 | 2050 |
| 300 | 3.53, 0.34 | 4.89, 0.43 | 3.02, 0.42 | 9.4 14.3 7.5 | 387 |
| 315 | 4.95, 2.15 | 5.76, 0.33 | 4.20, 0.85 | 16.9 17.0 12.4 | 986 |
| 330 | 2.53, 0.82 | 6.41, 0.25 | 3.71, 0.53 | 6.4 18.8 10.3 | 609 |
| 345 | 4.29, 0.82 | 7.04, 0.31 | 4.84, 0.50 | 12.7 20.5 14.2 | 535 |
| 360 | 5.06, 2.57 | 7.87, 0.36 | 4.55, 1.43 | 18.1 22.6 14.4 | 1433 |
| 375 | 1.39, 12.17 | 9.00, 0.54 | 5.74, 1.09 | 43.4 25.1 17.4 | 4158 |
| 390 | -1.55, 1.38 | 10.77, 0.97 | 7.76, 1.26 | 50.0 28.5 22.6 | 2807 |
| 405 | 0.40, 0.46 | 13.08, 2.54 | 13.02, 4.95 | 6.1 32.7 34.1 | 2283 |
| 420 | 1.34, 0.42 | 19.30, 5.23 | -8.21, 22.28 | 1.3 40.6 63.2 | 8386 |
| 435 | 1.11, 1.29 | 31.87, 31.18 | -5.36, 2.88 | 6.5 57.3 71.0 | 9943 |
| 450 | 1.27, 0.23 | -22.36, 16.12 | -1.97, 0.86 | 0.6 79.7 67.9 | 12313 |
| 465 | 1.66, 0.11 | -9.51, 3.21 | -0.45, 0.42 | 1.6 83.0 47.6 | 7596 |
| 480 | 1.91, 0.08 | -4.72, 1.29 | 0.39, 0.25 | 2.6 81.8 5.7 | 4859 |
| 495 | 2.12, 0.07 | -2.40, 0.70 | 0.94, 0.18 | 3.4 77.4 0.2 | 3484 |
| 510 | 2.31, 0.08 | -1.02, 0.44 | 1.33, 0.14 | 4.3 66.2 0.6 | 2391 |
| 525 | 2.53, 0.12 | -0.10, 0.32 | 1.65, 0.12 | 5.2 32.4 1.6 | 1209 |
| 540 | 2.88, 0.29 | 0.58, 0.26 | 1.95, 0.15 | 6.8 2.3 2.8 | 680 |
| 555 | 3.17, 1.61 | 1.15, 0.31 | 2.27, 0.44 | 10.8 0.6 4.5 | 1687 |
| 570 | 1.36, 0.68 | 1.24, 0.36 | 1.74, 0.40 | 2.4 0.9 2.4 | 1415 |
| 585 | 1.85, 0.17 | 1.64, 0.18 | 2.03, 0.13 | 2.4 1.6 3.1 | 435 |
| 600 | 2.09, 0.09 | 2.00, 0.16 | 2.24, 0.09 | 3.3 3.0 4.0 | 288 |
| 615 | 2.24, 0.06 | 2.35, 0.18 | 2.42, 0.08 | 4.0 4.5 4.7 | 269 |
| 630 | 2.35, 0.05 | 2.77, 0.29 | 2.58, 0.08 | 4.4 6.3 5.4 | 341 |
| 645 | 2.45, 0.05 | 3.44, 0.85 | 2.76, 0.10 | 4.9 9.7 6.2 | 740 |
| 660 | 2.55, 0.05 | 1.69, 2.58 | 2.99, 0.16 | 5.3 13.9 7.2 | 2480 |
| 675 | 2.66, 0.08 | 1.42, 0.69 | 3.29, 0.30 | 5.8 2.6 8.5 | 1099 |
| 690 | 2.76, 0.22 | 1.89, 0.25 | 3.54, 0.97 | 6.2 2.7 10.3 | 1192 |
| 705 | 2.79, 0.21 | 2.23, 0.15 | 3.41, 0.81 | 6.4 4.0 9.6 | 980 |
| 720 | 3.03, 0.59 | 2.48, 0.13 | 4.23, 2.22 | 7.8 5.0 15.3 | 2212 |
| 735 | 2.42, 0.81 | 2.73, 0.18 | 1.72, 2.90 | 5.9 6.1 15.6 | 3759 |
| 750 | 2.04, 0.38 | 2.98, 0.48 | 0.47, 1.29 | 3.5 7.4 10.6 | 2961 |
| 765 | 2.26, 0.12 | 2.54, 0.82 | 1.18, 0.39 | 4.1 6.4 0.9 | 1513 |
| 780 | 2.39, 0.07 | 2.33, 0.28 | 1.60, 0.19 | 4.6 4.5 1.5 | 619 |
| 795 | 2.48, 0.05 | 2.56, 0.12 | 1.85, 0.12 | 5.0 5.4 2.4 | 317 |
| 810 | 2.55, 0.04 | 2.72, 0.08 | 2.01, 0.08 | 5.3 6.0 3.0 | 218 |
| 825 | 2.60, 0.03 | 2.83, 0.06 | 2.13, 0.06 | 5.5 6.5 3.5 | 173 |
| 840 | 2.65, 0.03 | 2.92, 0.05 | 2.23, 0.05 | 5.7 6.9 3.9 | 150 |
| 855 | 2.70, 0.03 | 3.01, 0.05 | 2.31, 0.05 | 5.9 7.2 4.3 | 138 |
| 870 | 2.74, 0.03 | 3.09, 0.05 | 2.39, 0.04 | 6.1 7.5 4.6 | 136 |
| 885 | 2.79, 0.03 | 3.16, 0.05 | 2.45, 0.04 | 6.3 7.9 4.9 | 145 |
| 900 | 2.84, 0.04 | 3.24, 0.07 | 2.52, 0.06 | 6.5 8.2 5.2 | 186 |
| 915 | 2.89, 0.08 | 3.29, 0.12 | 2.57, 0.11 | 6.7 8.4 5.4 | 359 |
| 930 | 2.86, 0.09 | 3.29, 0.08 | 2.53, 0.08 | 6.6 8.4 5.2 | 296 |
| 945 | 2.91, 0.05 | 3.37, 0.06 | 2.59, 0.05 | 6.8 8.7 5.5 | 183 |
| 960 | 2.97, 0.05 | 3.44, 0.06 | 2.65, 0.04 | 7.0 9.0 5.7 | 163 |
| 975 | 3.03, 0.05 | 3.52, 0.06 | 2.70, 0.04 | 7.3 9.3 5.9 | 166 |
| 990 | 3.09, 0.06 | 3.59, 0.06 | 2.75, 0.04 | 7.6 9.6 6.1 | 177 |
| 1005 | 3.16, 0.06 | 3.66, 0.06 | 2.80, 0.04 | 7.9 9.8 6.4 | 195 |
| 1020 | 3.25, 0.07 | 3.74, 0.07 | 2.86, 0.04 | 8.2 10.1 6.6 | 219 |
| 1035 | 3.34, 0.09 | 3.83, 0.08 | 2.92, 0.05 | 8.6 10.5 6.8 | 252 |
| 1050 | 3.46, 0.11 | 3.92, 0.08 | 2.98, 0.06 | 9.0 10.8 7.1 | 296 |
| 1065 | 3.60, 0.14 | 4.02, 0.10 | 3.05, 0.07 | 9.6 11.2 7.4 | 357 |
| 1080 | 3.78, 0.19 | 4.14, 0.11 | 3.14, 0.08 | 10.3 11.6 7.8 | 445 |
| 1095 | 4.02, 0.26 | 4.27, 0.13 | 3.24, 0.10 | 11.2 12.1 8.2 | 578 |
| 1110 | 4.36, 0.39 | 4.43, 0.17 | 3.37, 0.14 | 12.5 12.7 8.7 | 797 |
| 1125 | 4.86, 0.64 | 4.64, 0.23 | 3.55, 0.21 | 14.4 13.4 9.5 | 1204 |
| 1140 | 5.67, 1.26 | 4.91, 0.39 | 3.82, 0.37 | 17.4 14.4 10.6 | 2119 |
| 1155 | 6.72, 3.22 | 5.13, 0.87 | 4.18, 0.83 | 22.7 15.4 12.3 | 4821 |
| 1170 | 4.12, 7.05 | 4.47, 1.08 | 3.91, 1.84 | 29.8 13.6 13.5 | 10423 |
| 1185 | 0.17, 6.26 | 4.63, 0.56 | 2.77, 2.36 | 33.9 13.6 12.9 | 12596 |
| 1200 | -1.38, 2.75 | 5.06, 0.46 | 1.95, 1.14 | 37.8 14.9 5.8 | 9990 |
| 1215 | -0.35, 1.14 | 5.54, 0.51 | 2.40, 0.54 | 25.7 16.4 5.2 | 5898 |
| 1230 | 0.41, 0.61 | 6.10, 0.65 | 2.82, 0.40 | 6.9 18.1 6.6 | 3375 |
| 1245 | 0.90, 0.40 | 6.84, 0.91 | 3.20, 0.41 | 1.1 20.2 8.2 | 2577 |
| 1260 | 1.27, 0.32 | 7.88, 1.41 | 3.64, 0.54 | 0.8 23.0 10.0 | 2806 |
| 1275 | 1.57, 0.31 | 9.46, 2.50 | 4.22, 0.91 | 1.6 27.0 12.6 | 3999 |
| 1290 | 1.86, 0.46 | 11.86, 5.39 | 5.03, 2.00 | 3.0 33.1 16.8 | 7391 |
| 1305 | 1.87, 0.96 | 12.43, 14.37 | 4.52, 5.19 | 4.8 43.2 24.6 | 17716 |
| 1320 | 1.17, 0.80 | -3.74, 18.63 | -0.46, 4.71 | 3.1 56.7 32.4 | 29501 |
| 1335 | 1.26, 0.34 | -7.17, 7.25 | -0.54, 1.77 | 0.9 64.0 27.5 | 23417 |
| 1350 | 1.45, 0.18 | -4.63, 3.11 | 0.22, 0.81 | 1.0 65.4 11.7 | 16347 |
| 1365 | 1.58, 0.12 | -2.82, 1.66 | 0.72, 0.45 | 1.4 63.6 2.1 | 11695 |
| 1380 | 1.68, 0.08 | -1.65, 1.02 | 1.05, 0.29 | 1.7 58.8 0.5 | 8738 |
| 1395 | 1.76, 0.06 | -0.86, 0.71 | 1.29, 0.20 | 2.0 49.5 0.6 | 6461 |
| 1410 | 1.82, 0.05 | -0.33, 0.55 | 1.45, 0.15 | 2.2 34.8 1.0 | 4573 |
| 1425 | 1.88, 0.04 | 0.06, 0.40 | 1.58, 0.11 | 2.4 18.6 1.4 | 2843 |
| 1440 | 1.92, 0.04 | 0.39, 0.30 | 1.69, 0.09 | 2.6 5.8 1.7 | 1649 |
| 1455 | 1.96, 0.03 | 0.66, 0.24 | 1.77, 0.07 | 2.8 1.6 2.0 | 1110 |
| 1470 | 1.99, 0.03 | 0.87, 0.19 | 1.84, 0.06 | 2.9 0.4 2.3 | 827 |
| 1485 | 2.02, 0.02 | 1.05, 0.16 | 1.90, 0.05 | 3.0 0.2 2.5 | 651 |
| 1500 | 2.05, 0.02 | 1.20, 0.13 | 1.95, 0.04 | 3.2 0.3 2.7 | 532 |
| 1515 | 2.08, 0.02 | 1.33, 0.12 | 1.99, 0.04 | 3.3 0.6 2.9 | 446 |
| 1530 | 2.10, 0.02 | 1.44, 0.10 | 2.03, 0.03 | 3.4 0.9 3.1 | 381 |
| 1545 | 2.12, 0.02 | 1.54, 0.09 | 2.06, 0.03 | 3.4 1.2 3.2 | 330 |
| 1560 | 2.14, 0.02 | 1.62, 0.08 | 2.09, 0.03 | 3.5 1.5 3.3 | 290 |
| 1575 | 2.15, 0.01 | 1.70, 0.07 | 2.12, 0.02 | 3.6 1.8 3.4 | 258 |
| 1590 | 2.17, 0.01 | 1.77, 0.06 | 2.14, 0.02 | 3.7 2.0 3.5 | 231 |
| 1605 | 2.18, 0.01 | 1.83, 0.06 | 2.16, 0.02 | 3.7 2.3 3.6 | 208 |
| 1620 | 2.20, 0.01 | 1.89, 0.05 | 2.18, 0.02 | 3.8 2.5 3.7 | 189 |
| 1635 | 2.21, 0.01 | 1.94, 0.05 | 2.20, 0.02 | 3.8 2.7 3.8 | 172 |
| 1650 | 2.22, 0.01 | 1.98, 0.04 | 2.22, 0.01 | 3.9 2.9 3.9 | 158 |

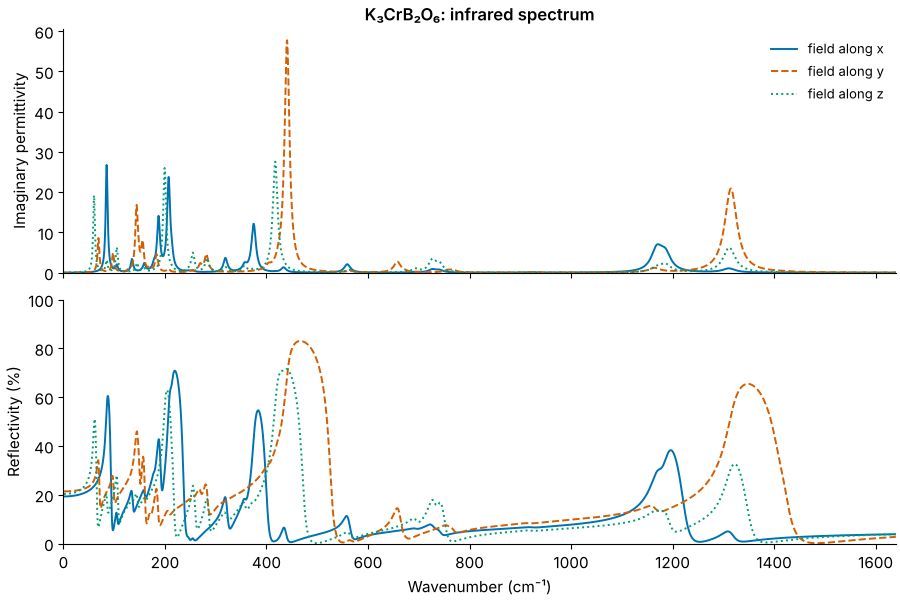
The imaginary permittivity (top) and the reflectivity at normal incidence (bottom) of polymorph S2 of K3CrB2O6, for light polarised along each Cartesian axis. Each line has an assumed width of 3 cm⁻¹ plus 2% of its frequency.

Without damping, the widest bands of negative permittivity are 1186–1225 cm⁻¹ along x; 1315–1409 cm⁻¹ along y; 1312–1351 cm⁻¹ along z. The widest bands were found on a grid that stops at some weak modes' narrow breaks and steps over others; with no break under 0.5 cm⁻¹ ending one, the widest is 417–473 cm⁻¹ along z; only bands with an end that moves by over 3% are named, and only for this ordering.

## Error bars

The whole strength is 7561 ± 1 km/mol per formula unit. Worked out again, it changes by 0.3 with the field's response from the other k-mesh.

The error bars are numerical, and rounded up. They leave out the functional's own error, which is usually the larger, and all effects of temperature.

## Limits

Widths are assumed. Overtones, combinations, free carriers and the shifts that a powder's grains cause are left out.
